# The orderings of Cs15Na3Nb2V2AsPO24 on framework F1

The nominal charges in Cs15Na3Nb2V2AsPO24 are Cs +1, Na +1, Nb +5, V +5, As +5, P +5 and O -2. This lists ways in which its elements can be arranged on one framework, each relaxed, atoms and cell together. These energies come from a learned interatomic potential, not from DFT, and are for static structures at zero pressure.

Framework F1 was taken from state S1. In its cell of 48 atoms, P, V, As and Nb share sites, which gives 180 arrangements. With the shared sites taken as alike it has space group P1, and 1 symmetry operations map the cell on itself. Symmetry leaves 180 distinct ones, and all were relaxed.

The mean cell, in Å and degrees: a 8.429, b 8.667, c 14.393, α 89.5, β 74.2, γ 88.7
Its other atoms, in fractional coordinates:
Cs 0.606 0.505 0.791
Cs 0.068 0.493 0.846
Cs 0.687 0.280 0.010
Cs 0.970 0.793 0.664
Cs 0.575 0.002 0.833
Cs 0.912 0.487 0.189
Cs 0.758 0.991 0.490
Cs 0.141 0.202 0.337
Cs 0.293 0.702 0.045
Cs 0.915 0.007 0.161
Cs 0.256 0.512 0.490
Cs 0.050 0.987 0.884
Cs 0.751 0.515 0.488
Cs 0.357 0.227 0.661
Cs 0.539 0.793 0.303
Na 0.266 0.984 0.501
Na 0.413 0.035 0.137
Na 0.420 0.459 0.201
O 0.955 0.448 0.644
O 0.442 0.792 0.525
O 0.282 0.047 0.011
O 0.935 0.724 0.032
O 0.615 0.600 0.088
O 0.711 0.231 0.643
O 0.657 0.920 0.051
O 0.050 0.141 0.576
O 0.289 0.318 0.109
O 0.756 0.715 0.896
O 0.784 0.218 0.332
O 0.181 0.579 0.296
O 0.900 0.767 0.319
O 0.038 0.273 0.018
O 0.115 0.819 0.433
O 0.359 0.317 0.906
O 0.551 0.449 0.328
O 0.212 0.887 0.236
O 0.898 0.202 0.780
O 0.354 0.577 0.678
O 0.299 0.897 0.715
O 0.449 0.176 0.434
O 0.624 0.776 0.662
O 0.544 0.176 0.230
The shared sites:
1 0.428 0.761 0.646
2 0.102 0.763 0.321
3 0.583 0.252 0.332
4 0.242 0.242 0.011
5 0.906 0.253 0.660
6 0.739 0.738 0.017

Each line gives the elements on the shared sites in that order, the space group before relaxing if it isn't P1, the number of arrangements that symmetry makes the same as this one, the relaxed volume in Å³/atom, and the energy in meV per atom above the lowest state of Cs15Na3Nb2V2AsPO24 that the search found. These are the 100 lowest of the 180, in no order.

Nb V P As V Nb, ×1, 21.06, +3.7
P Nb Nb As V V, ×1, 20.98, +2.5
P Nb V V Nb As, ×1, 20.99, +1.5
As V Nb P Nb V, ×1, 21.04, +2.9
V V P Nb Nb As, ×1, 21.08, +4.2
Nb As V Nb P V, ×1, 21.05, +1.2
Nb V V Nb As P, ×1, 21.07, +1.6
As Nb V P V Nb, ×1, 20.98, +1.2
P As Nb V Nb V, ×1, 21.04, +3.2
P V V As Nb Nb, ×1, 21.02, 0.0
As Nb V V P Nb, ×1, 20.99, +3.5
P V V Nb As Nb, ×1, 21.04, +2.9
V P Nb Nb V As, ×1, 21.10, +2.9
As V P Nb Nb V, ×1, 21.08, +4.1
V V Nb P Nb As, ×1, 21.05, +3.5
V As Nb P V Nb, ×1, 21.05, +3.5
P V As V Nb Nb, ×1, 21.02, +0.1
V Nb P V As Nb, ×1, 21.02, +2.3
V Nb V As Nb P, ×1, 21.07, +3.2
P Nb Nb V As V, ×1, 20.99, +2.7
P V As Nb V Nb, ×1, 21.03, +2.5
As V Nb Nb P V, ×1, 21.02, +3.4
V V Nb Nb P As, ×1, 21.01, +1.7
P Nb V Nb V As, ×1, 21.02, +3.7
Nb V As Nb V P, ×1, 21.08, +2.3
V Nb As V Nb P, ×1, 21.08, +2.9
V Nb P As V Nb, ×1, 21.02, +1.5
V As P V Nb Nb, ×1, 21.05, +2.0
As V Nb Nb V P, ×1, 21.05, +2.0
V Nb P Nb V As, ×1, 21.06, +3.9
As V V P Nb Nb, ×1, 21.03, +0.7
V Nb As P Nb V, ×1, 21.01, +1.5
P Nb V As V Nb, ×1, 20.98, +0.2
P As V V Nb Nb, ×1, 21.02, +1.1
P V Nb As Nb V, ×1, 21.04, +2.3
As Nb Nb P V V, ×1, 20.98, +3.3
V Nb Nb P V As, ×1, 21.00, +4.0
P Nb As V V Nb, ×1, 20.98, +0.4
Nb P Nb V V As, ×1, 21.12, +2.7
Nb V As Nb P V, ×1, 21.06, +3.1
As Nb P Nb V V, ×1, 21.07, +3.7
Nb As V Nb V P, ×1, 21.06, +1.0
P Nb V V As Nb, ×1, 20.98, +0.5
As Nb P V Nb V, ×1, 21.03, +1.9
V Nb P V Nb As, ×1, 21.05, +2.1
Nb V As P Nb V, ×1, 21.06, +3.5
V V Nb P As Nb, ×1, 21.04, +2.9
P As V Nb V Nb, ×1, 21.04, +3.4
P V V Nb Nb As, ×1, 21.05, +3.6
V V P As Nb Nb, ×1, 21.04, +1.0
Nb V Nb V P As, ×1, 21.05, +1.5
As P V V Nb Nb, ×1, 21.08, +2.7
P Nb V Nb As V, ×1, 21.02, +3.4
V As Nb Nb V P, ×1, 21.04, +1.7
V As V P Nb Nb, ×1, 21.05, +1.6
V Nb As V P Nb, ×1, 21.00, +3.9
P Nb As V Nb V, ×1, 20.99, +0.9
Nb V Nb As V P, ×1, 21.04, +3.3
Nb V V P As Nb, ×1, 21.08, +4.1
P V Nb As V Nb, ×1, 21.03, +1.7
Nb Nb P As V V, ×1, 21.06, +4.2
V Nb V As P Nb, ×1, 21.00, +3.7
P Nb V As Nb V, ×1, 20.99, +0.8
P Nb Nb V V As, ×1, 21.00, +2.8
V Nb As P V Nb, ×1, 21.00, +1.3
Nb As Nb V P V, ×1, 21.04, +1.3
As Nb V V Nb P, ×1, 21.07, +3.5
Nb V Nb V As P, ×1, 21.07, +2.8
P As V Nb Nb V, ×1, 21.05, +3.9
V Nb V P As Nb, ×1, 21.00, +1.7
Nb V As P V Nb, ×1, 21.07, +3.3
As Nb P V V Nb, ×1, 21.01, +2.0
P Nb As Nb V V, ×1, 21.02, +3.2
P V Nb V As Nb, ×1, 21.04, +2.1
V P Nb As Nb V, ×1, 21.10, +4.2
Nb P Nb As V V, ×1, 21.11, +4.2
V As Nb P Nb V, ×1, 21.06, +3.8
V Nb V P Nb As, ×1, 21.01, +2.4
As V P Nb V Nb, ×1, 21.06, +4.0
Nb As Nb V V P, ×1, 21.05, +2.0
P As Nb V V Nb, ×1, 21.04, +2.8
P V Nb V Nb As, ×1, 21.05, +2.7
Nb V V Nb P As, ×1, 21.05, +1.1
V As P Nb Nb V, ×1, 21.07, +4.3
V V As P Nb Nb, ×1, 21.04, +0.5
As Nb V P Nb V, ×1, 20.99, +2.0
As V Nb P V Nb, ×1, 21.04, +2.4
Nb V P As Nb V, ×1, 21.07, +3.7
V Nb Nb P As V, ×1, 21.00, +3.9
Nb V Nb As P V, ×1, 21.06, +2.4
Nb P Nb V As V, ×1, 21.14, +3.4
V Nb P As Nb V, ×1, 21.04, +1.3
V P As V Nb Nb, ×1, 21.10, +2.5
V V Nb Nb As P, ×1, 21.05, +2.4
V As Nb Nb P V, ×1, 21.02, +1.8
P V As Nb Nb V, ×1, 21.04, +3.1
Nb P V Nb V As, ×1, 21.04, +1.4
V Nb P Nb As V, ×1, 21.07, +3.8
As V P V Nb Nb, ×1, 21.04, +1.6
V P V As Nb Nb, ×1, 21.10, +2.4

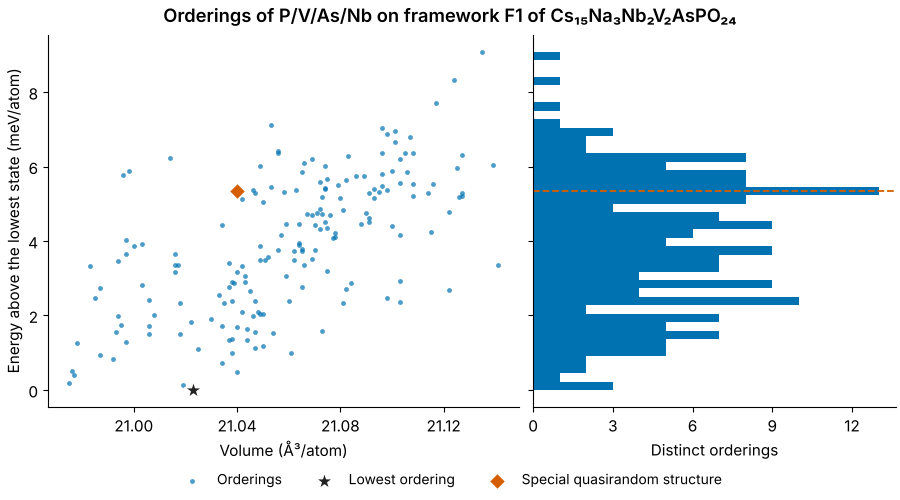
The 180 distinct orderings of P/V/As/Nb in the 48-atom cell of framework F1 lie from 0.0 to +9.1 meV/atom once relaxed. The special quasirandom structure lies at +5.3. The mean over all arrangements is +3.9.
